# Growing a film: the amorphous limit and substrates: Zr2Ti2Mn3Fe2Sn3F44, polymorph F1

The nominal charges in Zr2Ti2Mn3Fe2Sn3F44 are Zr +4, Ti +4, Mn +4, Fe +2, Sn +4 and F -1.

Five copies of S1, of 112 atoms each, were melted in the learned potential at 2500 K, which is superheated and no melting point, and held there for 8 ps. Each liquid was relaxed as it stood, and also cooled from 1875 to 500 K at 43 K/ps and then relaxed.

To melt it, the crystal was expanded and heated in steps. The slowest element's mean square displacement in each step, as the median of the five, and then in each held liquid over its second half:
```
1200 K  0.71 Å²
1600 K  1.21 Å²
2000 K  3.81 Å²
2500 K  7.49 Å²
in the liquids: 10.2 7.9 14.4 10.1 6.7 Å²
```

Energies in meV/atom at 0 K. Strongest Bragg peak (S1 has 0.75; above 0.5 not counted as a glass). Share of the nominal anions bonded to another one.
```
melt  quench   E - E(S1)  V/V(S1)  Bragg peak  paired anions
   1  at once      +81.9     1.18        0.11           0.00
   2  at once      +68.9     1.12        0.14           0.00
   3  at once      +86.5     1.19        0.10           0.02
   4  at once      +71.7     1.15        0.24           0.00
   5  at once      +89.4     1.09        0.13           0.00
   1  cooled       +46.6     1.26        0.16           0.00
   2  cooled       +55.0     1.31        0.10           0.00
   3  cooled       +75.2     1.28        0.12           0.02
   4  cooled       +45.8     1.18        0.12           0.00
   5  cooled       +69.3     1.23        0.14           0.02
at once: 5 glasses, lowest +68.9, mean +79.7, standard deviation 9.0
cooled: 5 glasses, lowest +45.8, mean +58.4, standard deviation 13.3
```

The samples are small and were cooled in picoseconds, so a real amorphous film would lie lower, and the limit is an upper bound. The standard deviation is between melts, and leaves out the error of the potential. Only lattices were compared, with nothing calculated of the interface or of reactions at it. Matches in large cells often arise by chance.

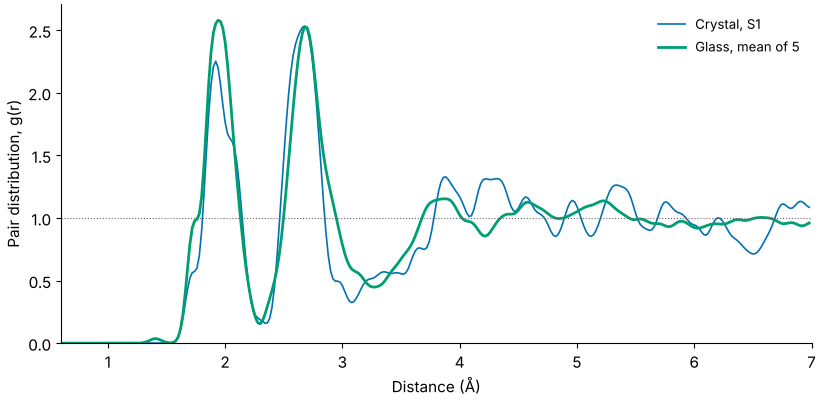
The pair distribution of all atoms in S1 and in the cooled glasses, broadened by 0.05 Å.

Each close polymorph's matches follow. Planes are indexed in the conventional cell on the first line, and a positive strain stretches the film.

```
F1: P1, a b c 7.639 8.632 12.123, angles 77.9 81.5 64.5, from DFT, at this ordering's positions with shared sites taken as one
substrate  face        film plane  cells, film:substrate  area (Å²)  film's strains (%)
GaP        (0 0 1)     (0 0 1)                       1:4       59.2  +0.90 -1.49
Si         (0 0 1)     (0 0 1)                       1:4       59.1  +0.82 -1.57
CaF2       (0 0 1)     (0 0 1)                       1:4       58.6  +0.41 -1.97
SrTiO3     (0 0 1)     (0 0 1)                       1:4       60.7  +2.24 -0.18
NaCl       (0 0 1)     (0 0 1)                       1:4       61.6  +2.98 +0.54
Cu         (1 1 1)     (1 1 1)                      1:20      109.8  +0.06 -0.17
substrates that match: 11 of 29, the first 6 shown
```

```
F2: P1, a b c 7.613 9.900 10.136, angles 90.6 90.0 111.6, from DFT, at this ordering's positions with shared sites taken as one
substrate  face        film plane  cells, film:substrate  area (Å²)  film's strains (%)
LiF        (0 0 1)     (1 -1 0)                     1:13      102.8  +1.44 -0.18
Pt         (1 1 1)     (1 0 0)                      1:15      100.2  +1.77 -1.83
GaP        (1 1 1)     (0 1 -1)                      1:8      102.5  +1.15 -2.19
Si         (1 1 1)     (0 1 -1)                      1:8      102.3  +1.06 -2.28
TiO2       (0 0 1)     (1 -1 0)                      1:5      105.0  +2.51 +0.88
CaF2       (1 1 1)     (0 1 -1)                      1:8      101.5  +0.66 -2.67
substrates that match: 8 of 29, the first 6 shown
```

```
F3: P1, a b c 5.262 9.697 14.874, angles 95.3 99.6 99.4, from DFT, at this ordering's positions with shared sites taken as one
substrate  face        film plane  cells, film:substrate  area (Å²)  film's strains (%)
MgO        (1 1 0)     (0 0 1)                       1:4       49.6  +1.26 -2.74
substrates that match: 1 of 29
```

Those substrates' conventional cells, in Å, as relaxed in r²SCAN+rVV10:
```
GaP      F-43m     5.439 5.439 5.439
Si       Fd-3m     5.434 5.434 5.434
CaF2     Fm-3m     5.413 5.413 5.413
SrTiO3   Pm-3m     3.897 3.897 3.897
NaCl     Fm-3m     5.551 5.551 5.551
Cu       Fm-3m     3.561 3.561 3.561
LiF      Fm-3m     3.977 3.977 3.977
Pt       Fm-3m     3.929 3.929 3.929
TiO2     P4_2/mnm  4.583 4.583 2.951
MgO      Fm-3m     4.187 4.187 4.187
```
